# Absorption with the atoms in motion: LiAgH2O2, polymorph S2

The nominal charges in LiAgH2O2 are Li +1, Ag +1, H +1 and O -2.

## Absorption with the atoms in motion, of LiAgH2O2 in polymorph S2

Structure: S2 (P21/c), 24 atoms

Displacing a supercell's atoms lets light drive transitions that the static crystal forbids, by momentum or by symmetry, and it shifts and smears the allowed ones. So the independent-particle spectrum of the main supercell of 168 atoms, from the calculation of the gap against temperature, is compared at rest and as displaced for 300 K. Each is VASP's, in r²SCAN+rVV10 at the held density, on a 3×3×3 mesh of 14 distinct wave vectors, with Gaussians of 0.1 eV. It is used up to 6.01 eV, within which the empty bands cover every transition. The density comes from one wave vector and the mesh need not have the crystal's symmetry, so directions that should be alike can differ a little.

### At rest

The least gap on the mesh is 2.0077 eV. VASP printed these diagonal components:

```
  frequency dependent IMAGINARY DIELECTRIC FUNCTION (independent particle, no local field effects) density-density
     E(ev)      X         Y         Z
    1.500000    0.000000    0.000000    0.000000
    1.600000    0.000000    0.000000    0.000000
    1.700000    0.000000    0.000000    0.000000
    1.800000    0.000000    0.000000    0.000000
    1.900000    0.000000    0.000000    0.000000
    2.000000    0.000003    0.000000    0.000002
    2.100000    0.000385    0.000000    0.000230
    2.200000    0.008049    0.000010    0.005049
    2.300000    0.034087    0.000455    0.022395
    2.400000    0.041704    0.003264    0.028372
    2.500000    0.035342    0.004655    0.026763
    2.600000    0.032438    0.009169    0.030720
    2.700000    0.032797    0.015798    0.027277
    2.800000    0.024311    0.014917    0.018689
    2.900000    0.021577    0.022932    0.021447
    3.000000    0.031907    0.037685    0.042978
    3.100000    0.028503    0.037729    0.049527
    3.200000    0.035529    0.037624    0.043759
    3.300000    0.041936    0.045738    0.062753
    3.400000    0.058137    0.050441    0.120823
    3.500000    0.093875    0.072718    0.225328
    3.600000    0.145020    0.226524    0.542037
    3.700000    0.216616    1.571867    2.511434
    3.800000    0.364995    5.107537    5.102750
    3.900000    0.496229    9.134996    6.765892
    4.000000    0.524678   11.875648    7.842352
    4.100000    0.518593   12.680618    6.652914
    4.200000    0.765170   13.770177    7.571669
    4.300000    0.927190   11.558367    8.973743
    4.400000    1.153349    8.905356    8.570678
    4.500000    2.272899    9.608900   10.955175
    4.600000    3.374083    9.086218   11.115223
    4.700000    3.852561    6.917327    8.870944
    4.800000    4.391330    4.488141    5.624312
    4.900000    5.175665    3.417802    3.696144
    5.000000    6.145571    3.225485    4.239633
    5.100000    6.625543    3.262685    4.595550
    5.200000    6.111687    2.944896    3.500118
    5.300000    5.702283    2.350704    2.941287
    5.400000    6.345271    2.447191    2.287745
    5.500000    6.538135    2.725300    1.911768
    5.600000    6.062038    2.570298    1.420976
    5.700000    5.999250    2.808841    2.093591
    5.800000    6.539682    3.021091    3.571144
    5.900000    7.276092    2.504849    3.463921
    6.000000    6.447422    1.671866    2.447438
```

### At 300 K, pattern 1, forward

The least gap on the mesh is 1.7402 eV. VASP printed these diagonal components:

```
  frequency dependent IMAGINARY DIELECTRIC FUNCTION (independent particle, no local field effects) density-density
     E(ev)      X         Y         Z
    1.500000    0.000000    0.000000    0.000000
    1.600000    0.000004    0.000003    0.000024
    1.700000    0.000174    0.000169    0.000895
    1.800000    0.001813    0.001655    0.005720
    1.900000    0.006431    0.003964    0.010104
    2.000000    0.014441    0.008354    0.014697
    2.100000    0.023221    0.013052    0.021826
    2.200000    0.031104    0.014475    0.026100
    2.300000    0.039166    0.024437    0.038778
    2.400000    0.041354    0.039780    0.046883
    2.500000    0.044106    0.055216    0.052657
    2.600000    0.052033    0.074490    0.060408
    2.700000    0.058386    0.117091    0.077700
    2.800000    0.064990    0.165791    0.102164
    2.900000    0.077434    0.218944    0.139493
    3.000000    0.101302    0.272950    0.198732
    3.100000    0.133185    0.382546    0.299586
    3.200000    0.198384    0.567347    0.490938
    3.300000    0.303642    0.789889    0.779145
    3.400000    0.393516    1.058774    1.161571
    3.500000    0.493293    1.435163    1.776465
    3.600000    0.646046    2.060863    2.482875
    3.700000    0.775140    2.826637    3.066912
    3.800000    0.967712    4.007270    3.769244
    3.900000    1.270847    6.431003    4.897249
    4.000000    1.552428    8.322625    6.555804
    4.100000    1.923490   10.260440    7.817547
    4.200000    2.405568   11.778900    8.373410
    4.300000    2.802886   11.429440    8.826618
    4.400000    3.435092   10.203155    9.416403
    4.500000    3.829940    8.805938    9.189742
    4.600000    4.163101    7.363572    7.875383
    4.700000    4.509774    6.066801    6.464536
    4.800000    4.701129    5.205972    5.537960
    4.900000    4.929526    4.445252    4.526316
    5.000000    5.192179    3.991826    4.012913
    5.100000    5.736124    3.635963    4.093380
    5.200000    5.971638    2.920962    3.353344
    5.300000    6.033885    2.769488    2.703871
    5.400000    6.013339    2.730868    2.476100
    5.500000    6.034888    2.628474    2.358214
    5.600000    5.835980    2.602717    2.341658
    5.700000    5.578514    2.469100    2.287055
    5.800000    5.299493    2.196079    2.360369
    5.900000    5.079749    2.048840    2.490480
    6.000000    5.037683    1.933368    2.421950
```

### At 300 K, pattern 1, reversed

The least gap on the mesh is 1.7400 eV. VASP printed these diagonal components:

```
  frequency dependent IMAGINARY DIELECTRIC FUNCTION (independent particle, no local field effects) density-density
     E(ev)      X         Y         Z
    1.500000    0.000000    0.000000    0.000000
    1.600000    0.000013    0.000001    0.000006
    1.700000    0.000515    0.000027    0.000259
    1.800000    0.003651    0.000258    0.002088
    1.900000    0.009532    0.000949    0.006696
    2.000000    0.025214    0.002553    0.019188
    2.100000    0.044912    0.007117    0.036159
    2.200000    0.053158    0.014237    0.045220
    2.300000    0.050794    0.018979    0.043340
    2.400000    0.064474    0.028265    0.045702
    2.500000    0.068295    0.040557    0.056506
    2.600000    0.067967    0.062353    0.077625
    2.700000    0.079958    0.101465    0.107523
    2.800000    0.085881    0.144813    0.132900
    2.900000    0.086895    0.175960    0.176314
    3.000000    0.106579    0.243000    0.259644
    3.100000    0.151342    0.356851    0.356811
    3.200000    0.208883    0.508928    0.477710
    3.300000    0.255143    0.684108    0.631816
    3.400000    0.320125    0.962546    0.887387
    3.500000    0.383947    1.390953    1.400356
    3.600000    0.482618    2.104049    2.140893
    3.700000    0.627607    3.180360    2.978138
    3.800000    0.748936    4.783306    3.987562
    3.900000    0.912346    6.346624    4.968965
    4.000000    1.161089    8.586392    6.164200
    4.100000    1.467629   10.882314    7.448840
    4.200000    1.843279   11.828386    8.473135
    4.300000    2.215232   11.625671    9.175042
    4.400000    2.760660   10.508956    9.590891
    4.500000    3.216188    9.005536    9.191125
    4.600000    3.535538    7.811575    8.150917
    4.700000    3.956880    6.507716    6.904871
    4.800000    4.312850    5.013769    5.714091
    4.900000    4.609293    3.858732    4.572336
    5.000000    4.925052    3.683102    4.207283
    5.100000    5.368824    3.546756    4.167505
    5.200000    5.757104    2.974031    3.546071
    5.300000    6.102931    2.819370    3.007594
    5.400000    6.077337    2.922895    2.580666
    5.500000    5.963634    2.550176    2.314247
    5.600000    5.951073    2.391828    2.261710
    5.700000    5.913179    2.453356    2.453575
    5.800000    5.719992    2.528325    2.622434
    5.900000    5.542607    2.243127    2.520599
    6.000000    5.456622    1.913417    2.305858
```

### The onset and the weight

VASP's data file has the same curves more finely. Averaged over the three directions, over steps of 0.02 eV, and over each pair of arrangements, they are:

```
E (eV), at rest, pattern 1
1.66 0.0000 0.0001
1.68 0.0000 0.0002
1.70 0.0000 0.0003
1.72 0.0000 0.0006
1.74 0.0000 0.0009
1.76 0.0000 0.0014
1.78 0.0000 0.0019
1.80 0.0000 0.0025
1.82 0.0000 0.0032
1.84 0.0000 0.0039
1.86 0.0000 0.0046
1.88 0.0000 0.0054
1.90 0.0000 0.0063
1.92 0.0000 0.0073
1.94 0.0000 0.0086
1.96 0.0000 0.0102
1.98 0.0000 0.0120
2.00 0.0000 0.0141
2.02 0.0000 0.0163
2.04 0.0000 0.0184
2.06 0.0000 0.0206
2.08 0.0001 0.0226
2.10 0.0002 0.0244
2.12 0.0004 0.0260
2.14 0.0009 0.0274
2.16 0.0016 0.0287
2.18 0.0027 0.0297
2.20 0.0044 0.0307
2.22 0.0066 0.0316
2.24 0.0094 0.0325
2.26 0.0126 0.0335
2.28 0.0158 0.0346
2.30 0.0190 0.0359
2.32 0.0215 0.0374
2.34 0.0234 0.0389
2.36 0.0244 0.0407
2.38 0.0247 0.0425
2.40 0.0244 0.0444
2.42 0.0239 0.0463
2.44 0.0234 0.0480
2.46 0.0229 0.0497
2.48 0.0225 0.0513
2.50 0.0223 0.0529
2.52 0.0222 0.0547
2.54 0.0222 0.0567
2.56 0.0226 0.0592
2.58 0.0233 0.0622
2.60 0.0241 0.0659
2.62 0.0250 0.0700
2.64 0.0256 0.0747
2.66 0.0259 0.0798
2.68 0.0258 0.0850
2.70 0.0253 0.0904
2.72 0.0244 0.0957
2.74 0.0233 0.1009
2.76 0.0220 0.1061
2.78 0.0206 0.1111
2.80 0.0193 0.1161
2.82 0.0183 0.1211
2.84 0.0180 0.1264
2.86 0.0184 0.1322
2.88 0.0197 0.1386
2.90 0.0220 0.1459
2.92 0.0251 0.1542
2.94 0.0285 0.1635
2.96 0.0319 0.1737
2.98 0.0351 0.1849
3.00 0.0375 0.1971
3.02 0.0391 0.2105
3.04 0.0398 0.2253
3.06 0.0398 0.2417
3.08 0.0393 0.2600
3.10 0.0386 0.2802
3.12 0.0379 0.3023
3.14 0.0374 0.3263
3.16 0.0374 0.3522
3.18 0.0379 0.3797
3.20 0.0390 0.4088
3.22 0.0406 0.4392
3.24 0.0425 0.4709
3.26 0.0447 0.5037
3.28 0.0473 0.5380
3.30 0.0502 0.5741
3.32 0.0536 0.6125
3.34 0.0578 0.6537
3.36 0.0629 0.6980
3.38 0.0691 0.7458
3.40 0.0765 0.7976
3.42 0.0852 0.8540
3.44 0.0949 0.9161
3.46 0.1057 0.9851
3.48 0.1176 1.0620
3.50 0.1308 1.1472
3.52 0.1463 1.2400
3.54 0.1662 1.3390
3.56 0.1947 1.4419
3.58 0.2383 1.5469
3.60 0.3069 1.6530
3.62 0.4130 1.7605
3.64 0.5706 1.8710
3.66 0.7914 1.9869
3.68 1.0814 2.1105
3.70 1.4365 2.2430
3.72 1.8419 2.3851
3.74 2.2745 2.5363
3.76 2.7094 2.6962
3.78 3.1282 2.8652
3.80 3.5240 3.0448
3.82 3.9028 3.2371
3.84 4.2784 3.4438
3.86 4.6636 3.6646
3.88 5.0622 3.8973
3.90 5.4646 4.1381
3.92 5.8495 4.3833
3.94 6.1894 4.6308
3.96 6.4597 4.8804
3.98 6.6448 5.1334
4.00 6.7427 5.3906
4.02 6.7649 5.6509
4.04 6.7339 5.9106
4.06 6.6791 6.1642
4.08 6.6321 6.4062
4.10 6.6210 6.6322
4.12 6.6661 6.8396
4.14 6.7758 7.0268
4.16 6.9446 7.1922
4.18 7.1527 7.3336
4.20 7.3667 7.4487
4.22 7.5428 7.5365
4.24 7.6347 7.5982
4.26 7.6043 7.6381
4.28 7.4362 7.6628
4.30 7.1488 7.6789
4.32 6.7963 7.6906
4.34 6.4580 7.6981
4.36 6.2164 7.6978
4.38 6.1308 7.6840
4.40 6.2192 7.6512
4.42 6.4537 7.5966
4.44 6.7730 7.5212
4.46 7.1056 7.4283
4.48 7.3935 7.3222
4.50 7.6076 7.2058
4.52 7.7479 7.0803
4.54 7.8321 6.9449
4.56 7.8777 6.7992
4.58 7.8893 6.6442
4.60 7.8542 6.4833
4.62 7.7506 6.3212
4.64 7.5611 6.1629
4.66 7.2838 6.0122
4.68 6.9356 5.8701
4.70 6.5465 5.7354
4.72 6.1486 5.6052
4.74 5.7677 5.4763
4.76 5.4188 5.3463
4.78 5.1082 5.2143
4.80 4.8370 5.0810
4.82 4.6049 4.9484
4.84 4.4122 4.8196
4.86 4.2609 4.6979
4.88 4.1551 4.5872
4.90 4.1000 4.4914
4.92 4.0999 4.4143
4.94 4.1544 4.3592
4.96 4.2561 4.3283
4.98 4.3901 4.3217
5.00 4.5363 4.3363
5.02 4.6733 4.3655
5.04 4.7819 4.3993
5.06 4.8478 4.4266
5.08 4.8627 4.4369
5.10 4.8249 4.4231
5.12 4.7394 4.3834
5.14 4.6174 4.3214
5.16 4.4744 4.2449
5.18 4.3265 4.1639
5.20 4.1865 4.0880
5.22 4.0603 4.0240
5.24 3.9476 3.9755
5.26 3.8447 3.9420
5.28 3.7496 3.9205
5.30 3.6661 3.9063
5.32 3.6034 3.8943
5.34 3.5728 3.8798
5.36 3.5812 3.8598
5.38 3.6260 3.8330
5.40 3.6935 3.8000
5.42 3.7624 3.7633
5.44 3.8106 3.7264
5.46 3.8220 3.6927
5.48 3.7912 3.6643
5.50 3.7236 3.6419
5.52 3.6327 3.6240
5.54 3.5356 3.6087
5.56 3.4490 3.5939
5.58 3.3856 3.5790
5.60 3.3532 3.5643
5.62 3.3544 3.5512
5.64 3.3872 3.5410
5.66 3.4475 3.5341
5.68 3.5310 3.5296
5.70 3.6351 3.5257
5.72 3.7592 3.5200
5.74 3.9024 3.5106
5.76 4.0606 3.4964
5.78 4.2238 3.4774
5.80 4.3753 3.4543
5.82 4.4953 3.4285
5.84 4.5654 3.4015
5.86 4.5745 3.3742
5.88 4.5210 3.3473
5.90 4.4123 3.3209
5.92 4.2619 3.2946
5.94 4.0851 3.2679
5.96 3.8958 3.2400
5.98 3.7056 3.2103
```

Each is summed from zero, a row standing for 0.01 eV on either side, and the table gives the photon energy by which the area reaches each value. Areas are used since the mesh leaves spikes in the curve itself.

| Area under ε₂ from zero (eV) | Reached at rest by (eV) | At 300 K, pattern 1 (eV) | Shift (meV) |
| --- | --- | --- | --- |
| 0.01 | 2.672 | 2.312 | −360 |
| 0.03 | 3.300 | 2.677 | −623 |
| 0.1 | 3.665 | 3.114 | −551 |
| 0.3 | 3.773 | 3.460 | −313 |
| 1 | 3.929 | 3.820 | −109 |
| 3 | 4.224 | 4.189 | −35 |

The area in each window, in eV, shows how the motion changes the absorption there.

| Window (eV) | At rest | At 300 K |
| --- | --- | --- |
| 1.5 to 2.0 | 0.0000 | 0.0015 |
| 2.0 to 2.5 | 0.0059 | 0.0169 |
| 2.5 to 3.0 | 0.0120 | 0.0539 |
| 3.0 to 3.5 | 0.0284 | 0.2702 |
| 3.5 to 4.0 | 1.4155 | 1.4280 |
| 4.0 to 4.5 | 3.4485 | 3.5862 |
| 4.5 to 5.0 | 2.9413 | 2.7503 |
| 5.0 to 5.5 | 2.0599 | 2.0225 |
| 5.5 to 6.0 | 1.8712 | 1.6642 |

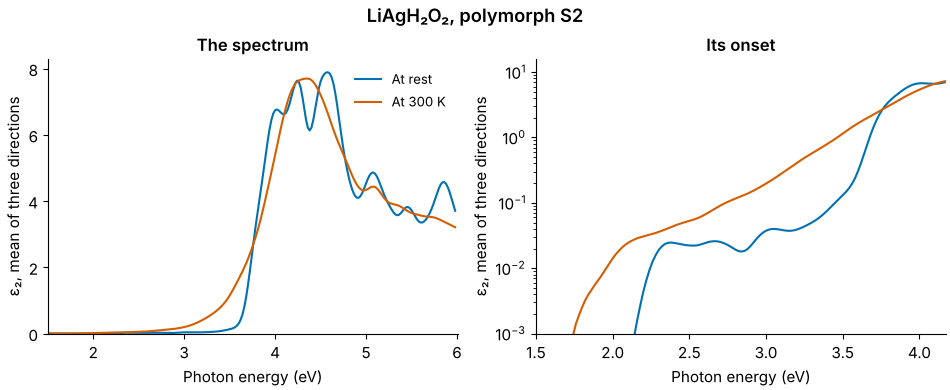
The imaginary part of the permittivity in a supercell of 168 atoms, at rest and displaced as at 300 K, on a linear and a logarithmic scale. Both curves have the same Gaussian smearing of 0.1 eV.

### Limits

The mesh's least gap at rest is 2.01 eV, against 1.99 eV at the wave vectors where the gap's shift is followed. A mesh this coarse can leave false peaks in either curve, and no finer one was tried.

The smallest areas can follow the smearing's tail and each arrangement's outermost levels, whose least gaps on the mesh are 1.74 and 1.74 eV. Those depend on the supercell's size, so these shifts aren't the gap's.

Electrons and holes don't interact, the gap is that of r²SCAN+rVV10, and spin–orbit coupling, thermal expansion and polar waves longer than the supercell are left out.

Only one pair of arrangements was calculated, so there are no error bars.

The displacements are those of PET-MAD's harmonic phonons, and DFT's restoring work on them is 1.02 times the harmonic one.

### Wall time and hardware

VASP, r²SCAN+rVV10, self-consistent density and optical spectrum of a supercell of 168 atoms: a median of 58 min of wall time each (49 to 70 over 4 runs, to the nearest minute), on 60 virtual x86-64 CPUs of shared hosts, with one rank on each or on every other one
